# Band edges against the vacuum: Si3Ge3C10Se2S2N20F20, polymorph S2

The nominal charges in Si3Ge3C10Se2S2N20F20 are Si +4, Ge +4, C +4, Se +4, S +4, N -3 and F -1.

## Set-up

The slabs are cut from polymorph S2, as DFT relaxed it. The slabs are those of the surface energies, with the same indices.

A crystal's levels have no zero of their own, so a slab ties them to the vacuum. A thin slab's own levels are moved by its faces and by confinement, so the crystal's edges are carried into it instead, by the potential at the cores of the atoms in its middle. The ionisation energy runs from the valence top to the vacuum, and the electron affinity from the conduction bottom. Both depend on the face, through its dipole.

## The crystal

In r²SCAN+rVV10 on a 4×3×2 mesh, VASP printed the potential at each atom's core, and the levels at the k-points of the two edges:

```
 average (electrostatic) potential at core
       1-122.5193       2-121.5170       3-121.4843       4-122.5791       5-122.6898
       6-122.5641       7-122.1084       8-124.7570       9-121.3672      10-123.5648
      11-128.5115      12-126.2089      13-127.6424      14-127.5523      15-128.2547
      16-127.5135      17-128.5165      18-127.5042      19-128.6745      20-127.3528
      21-128.2633      22-127.3337      23-127.5475      24-127.5683      25-128.6506
      26-127.7172      27-127.6457      28-127.7355      29-127.5503      30-126.7445
      31-122.8638      32-123.5580      33-122.8634      34-123.4903      35-122.7751
      36-122.9533      37-122.4859      38-123.4799      39-122.1769      40-121.7835
      41-122.4580      42-122.8924      43-122.8276      44-122.3180      45-122.6765
      46-122.3349      47-123.1542      48-124.7572      49-122.8951      50-123.5385
      51 -92.9632      52 -93.5442      53 -92.7926      54-144.5562      55-145.2209
      56 -39.9952      57 -40.1109      58 -40.5349      59 -63.1089      60 -62.8464

 k-point     6 :       0.5000    0.3333    0.0000
  band No.  band energies     occupation 
    177      -1.0207      2.00000
    178      -0.8477      2.00000
    179       0.7652      2.00000
    180       1.4060      0.00000
    181       1.8307      0.00000
    182       2.7543      0.00000

 k-point     1 :       0.0000    0.0000    0.0000
  band No.  band energies     occupation 
    177      -1.7168      2.00000
    178      -0.7536      2.00000
    179      -0.7129      2.00000
    180       1.3491      0.00000
    181       2.7155      0.00000
    182       3.2982      0.00000
```

The highest filled level is 0.765 eV and the lowest empty one 1.349, on the crystal's own zero. The band structure of this state, which has more k-points and is given with its DFT results, found its top 0.000 eV above the mesh's, so at 0.765 eV, and a gap of 0.583.

## The (0 1 −1) face

The slab has 120 atoms in 2 repeats of the crystal, and as cut is 17.3 Å thick. No thicker one was run in DFT.

This is VASP's electrostatic energy of an electron, averaged over planes, on the slab's own zero. Each pair is a height above the slab's middle in Å and the energy in eV.

```
−15.10 3.150; −14.60 3.150; −14.10 3.150; −13.60 3.150; −13.10 3.150; −12.60 3.149; −12.10 3.149; −11.60 3.149; −11.10 3.149; −10.60 3.148; −10.10 3.142; −9.60 3.102; −9.10 2.837; −8.60 1.416; −8.10 −0.042; −7.60 −2.093; −7.10 −2.155; −6.60 −0.686; −6.10 −1.056; −5.60 −1.193; −5.10 −2.336; −4.60 −7.703; −4.10 −4.918; −3.60 −2.967; −3.10 −1.942; −2.60 −2.042; −2.10 −3.017; −1.60 −4.009; −1.10 −2.948; −0.60 −2.158; −0.10 −1.259; 0.40 −3.724; 0.90 −3.538; 1.40 −1.974; 1.90 −2.341; 2.40 −1.230; 2.90 −5.440; 3.40 −7.098; 3.90 −3.978; 4.40 −2.738; 4.90 −1.589; 5.40 −0.685; 5.90 −2.600; 6.40 −3.617; 6.90 −1.911; 7.40 −0.492; 7.90 1.673; 8.40 2.476; 8.90 1.925; 9.40 1.888; 9.90 2.463; 10.40 2.845; 10.90 2.898; 11.40 2.905; 11.90 2.907; 12.40 2.907; 12.90 2.907; 13.40 2.907; 13.90 2.907; 14.40 2.907; 14.90 2.907
```

The vacuum level, read 1.5 Å from the cell's edge, is 3.150 eV below the slab and 2.907 above it. It changes by 0.000 eV over the next 0.7 Å inward.

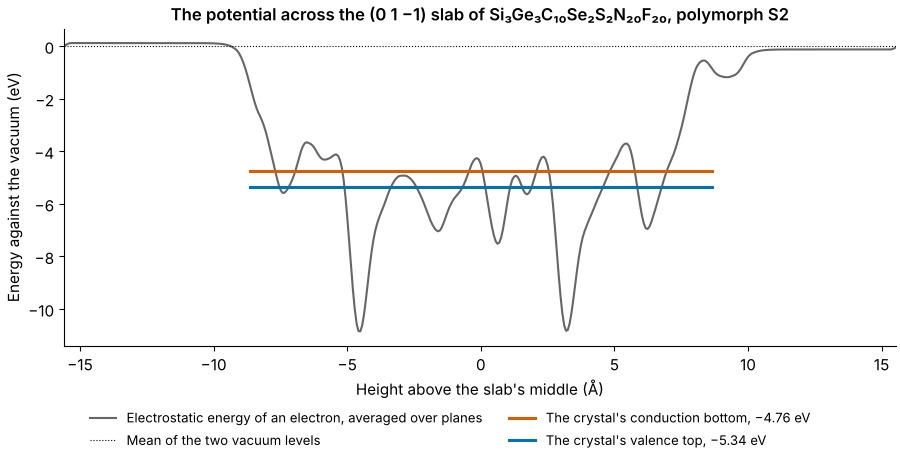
The potential across the (0 1 −1) slab in r²SCAN+rVV10, with the crystal's band edges placed on it. The step at the cell's edge is the dipole correction.

VASP printed the potential at each atom's core, and the levels at the k-points of the slab's highest filled one and its lowest empty one:

```
 average (electrostatic) potential at core
       1-127.8153       2-125.7547       3-125.5961       4-126.5537       5-124.5263
       6-125.5967       7-125.5388       8-125.1236       9-124.3826      10-124.4982
      11-127.8360      12-125.7777      13-125.6834      14-126.8117      15-124.7124
      16-125.7817      17-125.7218      18-125.2983      19-124.5569      20-124.6592
      21-130.5899      22-130.5878      23-130.5014      24-130.3983      25-130.4370
      26-130.5002      27-130.4018      28-130.4368      29-129.1864      30-129.7365
      31-131.3113      32-130.6352      33-131.3043      34-131.7196      35-130.6195
      36-130.8057      37-130.7205      38-131.6943      39-130.7883      40-130.7173
      41-130.4589      42-130.6536      43-131.5572      44-130.6450      45-130.4781
      46-130.6440      47-131.5625      48-130.6424      49-129.4663      50-129.9963
      51-131.0605      52-130.8224      53-131.0502      54-131.2137      55-130.8089
      56-130.8742      57-131.2096      58-130.8617      59-131.2178      60-131.2289
      61-127.7971      62-125.3151      63-125.9080      64-126.3216      65-125.2278
      66-125.8910      67-125.4318      68-126.4792      69-125.2100      70-126.4447
      71-125.9575      72-125.4439      73-124.8057      74-126.2310      75-125.7302
      76-126.5051      77-125.7707      78-125.9016      79-125.9449      80-126.0312
      81-127.8291      82-125.3983      83-126.0301      84-126.5379      85-125.5007
      86-125.9481      87-125.6398      88-126.6094      89-125.2709      90-126.5955
      91-126.0675      92-125.6531      93-124.9104      94-126.2944      95-125.8473
      96-126.5373      97-125.7967      98-125.9818      99-126.0565     100-126.0987
     101 -95.8239     102 -96.4734     103 -96.0415     104 -95.9760     105 -96.5874
     106 -96.1287     107-147.6040     108-148.2417     109-147.6398     110-148.4102
     111 -43.0263     112 -43.5544     113 -43.0645     114 -43.0949     115 -43.6061
     116 -43.2886     117 -65.9031     118 -66.1481     119 -65.9257     120 -66.1943

 k-point     3 :       0.5000    0.0000    0.0000
  band No.  band energies     occupation 
    356      -3.8900      2.00000
    357      -2.4223      2.00000
    358      -2.2489      2.00000
    359      -1.7003      0.00000
    360      -1.6296      0.00000
    361      -1.3476      0.00000

 k-point     1 :       0.0000    0.0000    0.0000
  band No.  band energies     occupation 
    356      -3.8565      2.00000
    357      -3.8064      2.00000
    358      -3.7226      2.00000
    359      -1.7047      0.00000
    360      -1.6366      0.00000
    361      -0.2963      0.00000
```

The potential at each atom's core, in eV, is compared with that at the same site of the crystal. The atoms marked as inner give the shift between the two zeros, and the others show how far the face's influence reaches.

| Atom | Height (Å) | In the slab | In the crystal | Shift | Inner |
| --- | --- | --- | --- | --- | --- |
| N 21 | −8.54 | −130.590 | −127.646 | −2.944 |  |
| N 27 | −8.29 | −130.402 | −127.504 | −2.898 |  |
| F 61 | −8.11 | −127.797 | −124.757 | −3.040 |  |
| N 22 | −7.71 | −130.588 | −127.642 | −2.945 |  |
| N 24 | −7.68 | −130.398 | −127.513 | −2.885 |  |
| N 23 | −7.62 | −130.501 | −127.334 | −3.168 |  |
| N 25 | −7.43 | −130.437 | −127.550 | −2.887 |  |
| S 107 | −7.20 | −147.604 | −144.556 | −3.048 |  |
| C 1 | −7.16 | −127.815 | −124.757 | −3.058 |  |
| N 28 | −7.16 | −130.437 | −127.547 | −2.889 |  |
| N 26 | −6.83 | −130.500 | −127.353 | −3.147 |  |
| F 62 | −6.36 | −125.315 | −122.318 | −2.997 |  |
| Se 117 | −6.35 | −65.903 | −62.846 | −3.057 |  |
| C 2 | −6.20 | −125.755 | −122.690 | −3.065 |  |
| F 63 | −5.95 | −125.908 | −122.863 | −3.045 |  |
| F 64 | −5.71 | −126.322 | −123.490 | −2.831 |  |
| F 65 | −5.59 | −125.228 | −122.335 | −2.893 |  |
| C 3 | −5.28 | −125.596 | −122.564 | −3.032 |  |
| Ge 111 | −5.26 | −43.026 | −39.995 | −3.031 |  |
| F 67 | −4.68 | −125.432 | −122.458 | −2.974 |  |
| F 68 | −4.68 | −126.479 | −123.558 | −2.921 |  |
| F 70 | −4.59 | −126.445 | −123.480 | −2.965 |  |
| N 29 | −4.58 | −129.186 | −126.209 | −2.977 |  |
| Si 101 | −4.58 | −95.824 | −92.793 | −3.031 |  |
| F 66 | −4.58 | −125.891 | −122.892 | −2.999 |  |
| Si 102 | −4.53 | −96.473 | −93.544 | −2.929 |  |
| F 69 | −4.51 | −125.210 | −122.177 | −3.033 |  |
| F 71 | −4.45 | −125.957 | −122.895 | −3.062 |  |
| Ge 112 | −4.41 | −43.554 | −40.535 | −3.020 |  |
| F 72 | −4.37 | −125.444 | −122.486 | −2.958 |  |
| Ge 113 | −4.27 | −43.065 | −40.111 | −2.954 |  |
| C 4 | −3.95 | −126.554 | −123.565 | −2.989 |  |
| Se 118 | −3.94 | −66.148 | −63.109 | −3.039 |  |
| F 73 | −3.91 | −124.806 | −121.784 | −3.022 |  |
| F 74 | −3.69 | −126.231 | −123.154 | −3.077 |  |
| F 75 | −3.40 | −125.730 | −122.677 | −3.054 |  |
| N 30 | −3.39 | −129.737 | −126.745 | −2.992 |  |
| F 76 | −3.16 | −126.505 | −123.538 | −2.967 |  |
| F 77 | −3.10 | −125.771 | −122.775 | −2.996 | yes |
| F 78 | −2.89 | −125.902 | −122.828 | −3.074 | yes |
| C 5 | −2.67 | −124.526 | −121.517 | −3.009 | yes |
| C 6 | −2.58 | −125.597 | −122.579 | −3.018 | yes |
| Si 103 | −2.48 | −96.041 | −92.963 | −3.078 | yes |
| N 31 | −2.26 | −131.311 | −128.263 | −3.048 | yes |
| N 32 | −2.17 | −130.635 | −127.568 | −3.067 | yes |
| F 79 | −1.98 | −125.945 | −122.864 | −3.081 | yes |
| N 33 | −1.88 | −131.304 | −128.255 | −3.050 | yes |
| N 34 | −1.84 | −131.720 | −128.674 | −3.045 | yes |
| C 7 | −1.63 | −125.539 | −122.519 | −3.019 | yes |
| N 35 | −1.62 | −130.619 | −127.552 | −3.067 | yes |
| C 8 | −1.54 | −125.124 | −122.108 | −3.015 | yes |
| C 9 | −1.41 | −124.383 | −121.367 | −3.015 | yes |
| C 10 | −1.36 | −124.498 | −121.484 | −3.014 | yes |
| F 80 | −1.33 | −126.031 | −122.953 | −3.078 | yes |
| N 36 | −1.15 | −130.806 | −127.736 | −3.070 | yes |
| N 37 | −0.90 | −130.720 | −127.646 | −3.075 | yes |
| N 38 | −0.82 | −131.694 | −128.651 | −3.044 | yes |
| N 39 | −0.66 | −130.788 | −127.717 | −3.071 | yes |
| S 108 | −0.60 | −148.242 | −145.221 | −3.021 | yes |
| F 81 | −0.36 | −127.829 | −124.757 | −3.072 | yes |
| N 40 | −0.07 | −130.717 | −127.642 | −3.075 | yes |
| N 41 | 0.21 | −130.459 | −127.334 | −3.125 | yes |
| N 42 | 0.46 | −130.654 | −127.513 | −3.140 | yes |
| S 109 | 0.49 | −147.640 | −144.556 | −3.084 | yes |
| N 43 | 0.53 | −131.557 | −128.512 | −3.046 | yes |
| C 11 | 0.57 | −127.836 | −124.757 | −3.079 | yes |
| N 44 | 0.60 | −130.645 | −127.550 | −3.095 | yes |
| N 45 | 0.85 | −130.478 | −127.353 | −3.125 | yes |
| N 46 | 0.87 | −130.644 | −127.504 | −3.140 | yes |
| N 47 | 0.90 | −131.562 | −128.517 | −3.046 | yes |
| F 82 | 1.41 | −125.398 | −122.318 | −3.080 | yes |
| Se 119 | 1.44 | −65.926 | −62.846 | −3.079 | yes |
| C 12 | 1.56 | −125.778 | −122.690 | −3.088 | yes |
| N 48 | 1.69 | −130.642 | −127.547 | −3.095 | yes |
| F 83 | 1.76 | −126.030 | −122.863 | −3.167 | yes |
| F 84 | 1.87 | −126.538 | −123.490 | −3.048 | yes |
| F 85 | 2.15 | −125.501 | −122.335 | −3.166 | yes |
| C 13 | 2.47 | −125.683 | −122.564 | −3.119 | yes |
| Ge 114 | 2.48 | −43.095 | −39.995 | −3.100 | yes |
| F 86 | 3.09 | −125.948 | −122.892 | −3.056 | yes |
| F 87 | 3.09 | −125.640 | −122.458 | −3.182 | yes |
| Si 104 | 3.14 | −95.976 | −92.793 | −3.183 | yes |
| Si 105 | 3.18 | −96.587 | −93.544 | −3.043 | yes |
| F 88 | 3.18 | −126.609 | −123.558 | −3.051 | yes |
| N 49 | 3.19 | −129.466 | −126.209 | −3.257 | yes |
| F 89 | 3.21 | −125.271 | −122.177 | −3.094 | yes |
| F 90 | 3.21 | −126.596 | −123.480 | −3.116 | yes |
| F 91 | 3.24 | −126.067 | −122.895 | −3.172 |  |
| Ge 115 | 3.34 | −43.606 | −40.535 | −3.071 |  |
| F 92 | 3.51 | −125.653 | −122.486 | −3.167 |  |
| Ge 116 | 3.51 | −43.289 | −40.111 | −3.178 |  |
| C 14 | 3.81 | −126.812 | −123.565 | −3.247 |  |
| F 93 | 3.84 | −124.910 | −121.784 | −3.127 |  |
| Se 120 | 3.85 | −66.194 | −63.109 | −3.085 |  |
| F 94 | 3.95 | −126.294 | −123.154 | −3.140 |  |
| F 95 | 4.32 | −125.847 | −122.677 | −3.171 |  |
| N 50 | 4.36 | −129.996 | −126.745 | −3.252 |  |
| F 96 | 4.44 | −126.537 | −123.538 | −2.999 |  |
| F 97 | 4.64 | −125.797 | −122.775 | −3.022 |  |
| F 98 | 4.70 | −125.982 | −122.828 | −3.154 |  |
| C 15 | 5.07 | −124.712 | −121.517 | −3.195 |  |
| C 16 | 5.15 | −125.782 | −122.579 | −3.203 |  |
| Si 106 | 5.16 | −96.129 | −92.963 | −3.165 |  |
| N 51 | 5.84 | −131.060 | −128.263 | −2.797 |  |
| F 99 | 5.84 | −126.056 | −122.864 | −3.193 |  |
| N 53 | 6.01 | −131.050 | −128.255 | −2.795 |  |
| C 17 | 6.10 | −125.722 | −122.519 | −3.203 |  |
| C 18 | 6.17 | −125.298 | −122.108 | −3.190 |  |
| F 100 | 6.22 | −126.099 | −122.953 | −3.145 |  |
| C 19 | 6.32 | −124.557 | −121.367 | −3.190 |  |
| C 20 | 6.35 | −124.659 | −121.484 | −3.175 |  |
| N 56 | 6.50 | −130.874 | −127.736 | −3.139 |  |
| N 55 | 6.51 | −130.809 | −127.552 | −3.257 |  |
| N 52 | 6.88 | −130.822 | −127.568 | −3.254 |  |
| N 54 | 6.91 | −131.214 | −128.674 | −2.539 |  |
| S 110 | 7.09 | −148.410 | −145.221 | −3.189 |  |
| N 57 | 7.43 | −131.210 | −128.651 | −2.559 |  |
| N 58 | 7.59 | −130.862 | −127.717 | −3.145 |  |
| N 60 | 8.91 | −131.229 | −128.517 | −2.712 |  |
| N 59 | 9.52 | −131.218 | −128.512 | −2.706 |  |

The 49 inner atoms' mean shift is −3.080 eV, with a scatter of 0.041 about a slope that, if it went on, would drop 0.14 eV from the middle to a side.

So the crystal's valence top lies at 0.765 + (−3.080) = −2.315 eV on the slab's zero. The ionisation energy is 3.029 − (−2.315) = 5.343 eV, as the mean of 5.46 below and 5.22 above. The electron affinity is that less the gap, 5.343 − 0.583 = 4.760 eV.

To test the mesh, the slab's starting geometry is run on 4×1×1 and on 5×2×1. The cores' potentials and the planar averages, on each in turn:

```
 average (electrostatic) potential at core
       1-127.7983       2-125.7713       3-125.6222       4-126.5226       5-124.5141
       6-125.5836       7-125.5277       8-125.1112       9-124.3774      10-124.4952
      11-127.8433      12-125.7802      13-125.6831      14-126.7988      15-124.7197
      16-125.7726      17-125.7239      18-125.2956      19-124.5572      20-124.6569
      21-130.6010      22-130.5943      23-130.4695      24-130.3811      25-130.5023
      26-130.4652      27-130.3869      28-130.5013      29-129.1523      30-129.7042
      31-131.3107      32-130.6117      33-131.3060      34-131.7312      35-130.5976
      36-130.8026      37-130.7058      38-131.7047      39-130.7856      40-130.7028
      41-130.4465      42-130.6290      43-131.5592      44-130.6312      45-130.4658
      46-130.6200      47-131.5650      48-130.6284      49-129.4525      50-129.9901
      51-131.0235      52-130.7603      53-131.0162      54-131.1299      55-130.7408
      56-130.8739      57-131.1180      58-130.8618      59-131.1695      60-131.1821
      61-127.7613      62-125.3145      63-125.8972      64-126.3977      65-125.2188
      66-125.9604      67-125.4478      68-126.5215      69-125.2446      70-126.4820
      71-125.9560      72-125.4252      73-124.8556      74-126.2304      75-125.7125
      76-126.4898      77-125.7844      78-125.9221      79-125.9584      80-126.0356
      81-127.8390      82-125.4173      83-126.0373      84-126.5683      85-125.4952
      86-125.9949      87-125.6095      88-126.5964      89-125.2819      90-126.5886
      91-126.0338      92-125.6575      93-124.9399      94-126.2773      95-125.8550
      96-126.5509      97-125.7753      98-125.9670      99-126.0171     100-126.0891
     101 -95.8037     102 -96.5072     103 -96.0614     104 -95.9692     105 -96.5948
     106 -96.1131     107-147.5821     108-148.2307     109-147.6470     110-148.4049
     111 -43.0545     112 -43.5862     113 -43.0572     114 -43.1070     115 -43.6030
     116 -43.2948     117 -65.9309     118 -66.1648     119 -65.9211     120 -66.1918

−14.10 3.136; −12.60 3.135; −11.10 3.134; −9.60 3.106; −8.10 −0.152; −6.60 −0.798; −5.10 −2.295; −3.60 −3.020; −2.10 −3.016; −0.60 −2.154; 0.90 −3.536; 2.40 −1.233; 3.90 −3.887; 5.40 −0.525; 6.90 −1.787; 8.40 2.491; 9.90 2.501; 11.40 2.923; 12.90 2.924; 14.40 2.925

 average (electrostatic) potential at core
       1-127.7843       2-125.7546       3-125.6066       4-126.5677       5-124.5452
       6-125.6289       7-125.5233       8-125.1546       9-124.4040      10-124.5058
      11-127.8297      12-125.7659      13-125.6691      14-126.8332      15-124.7390
      16-125.8058      17-125.7041      18-125.3221      19-124.5679      20-124.6525
      21-130.6099      22-130.6033      23-130.4993      24-130.4130      25-130.5165
      26-130.4951      27-130.4186      28-130.5155      29-129.1950      30-129.7438
      31-131.2910      32-130.6587      33-131.2862      34-131.7084      35-130.6448
      36-130.8076      37-130.7457      38-131.6816      39-130.7905      40-130.7427
      41-130.4839      42-130.6721      43-131.5475      44-130.6572      45-130.5032
      46-130.6630      47-131.5536      48-130.6545      49-129.4856      50-130.0186
      51-130.9986      52-130.7788      53-130.9912      54-131.1054      55-130.7594
      56-130.8738      57-131.0934      58-130.8612      59-131.1461      60-131.1587
      61-127.7426      62-125.3038      63-125.9305      64-126.3900      65-125.2493
      66-125.9376      67-125.4742      68-126.5045      69-125.2476      70-126.4788
      71-125.9897      72-125.4615      73-124.8488      74-126.2411      75-125.7521
      76-126.4792      77-125.7609      78-125.9475      79-125.9868      80-126.0538
      81-127.8210      82-125.4063      83-126.0633      84-126.5706      85-125.5254
      86-125.9775      87-125.6342      88-126.5872      89-125.2799      90-126.5911
      91-126.0566      92-125.6864      93-124.9313      94-126.2787      95-125.8802
      96-126.5430      97-125.7545      98-125.9768      99-126.0283     100-126.0937
     101 -95.8447     102 -96.4974     103 -96.0851     104 -95.9991     105 -96.5918
     106 -96.1216     107-147.5676     108-148.2194     109-147.6328     110-148.3782
     111 -43.0470     112 -43.5636     113 -43.0904     114 -43.0981     115 -43.5844
     116 -43.3220     117 -65.9101     118 -66.1449     119 -65.9037     120 -66.1745

−14.10 3.135; −12.60 3.135; −11.10 3.135; −9.60 3.107; −8.10 −0.152; −6.60 −0.801; −5.10 −2.301; −3.60 −3.028; −2.10 −3.026; −0.60 −2.163; 0.90 −3.544; 2.40 −1.240; 3.90 −3.891; 5.40 −0.525; 6.90 −1.783; 8.40 2.498; 9.90 2.511; 11.40 2.932; 12.90 2.933; 14.40 2.933
```

The vacuum level less the inner cores' mean is 3.030 − (−123.956) = 126.986 eV on the first, and 3.034 − (−123.966) = 127.000 on the second.

At each point of the relaxation the driver returned the mean vacuum level and the held cores' mean potential, in eV.

| Point | Vacuum | Cores | Difference |
| --- | --- | --- | --- |
| 1 | 3.030 | −123.956 | 126.986 |
| 2 | 3.028 | −123.957 | 126.985 |

For both energies the error in eV is 0.041 for the inner cores' scatter, 0.136 for the field inside, 0.001 for the last step of the relaxation and 0.014 for the mesh, which combine as √(0.041² + 0.136² + 0.001² + 0.014²) = 0.143. The slab's highest filled level lies 0.07 eV above the crystal's valence top. Within the atoms' spheres it is 81% C p, 10% N p and 5% C d, with under 1% on the 16% of the atoms that lie within 2.5 Å of the outermost. The slab's lowest empty level lies 0.03 eV above the crystal's conduction bottom. Within the atoms' spheres it is 59% C p, 12% Se p and 11% F p, with 4% on the 16% of the atoms that lie within 2.5 Å of the outermost.

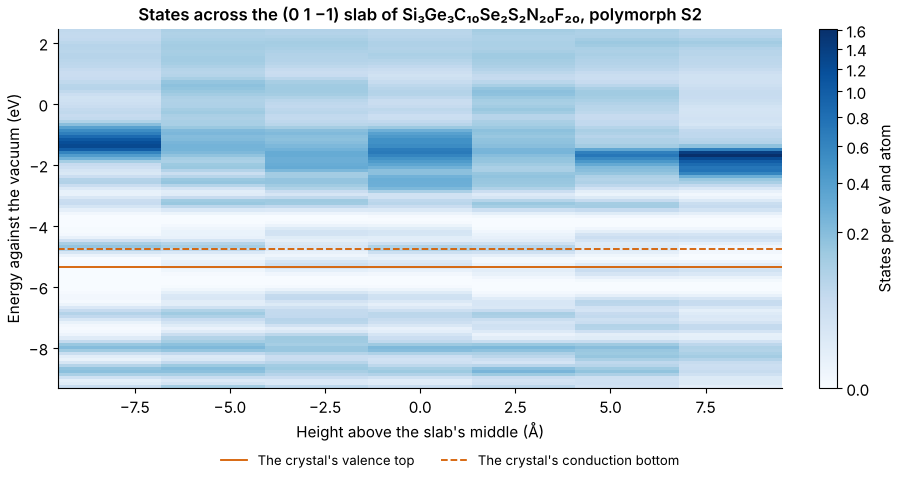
The density of states in slices across the (0 1 −1) slab in r²SCAN+rVV10, counting only what lies within the atoms' spheres, with each atom shared between its two nearest slices. It comes from a 4×1×1 mesh with each level broadened by a Gaussian of 0.1 eV, so edges are blurred and a wide band can show false dips. The colour scale is stretched at its low end, so that faint states show.

These are the states per eV and atom near the edges, by slices of height in Å. Energies are in eV from the crystal's valence top.

| Energy | −9.5 to −6.8 | −6.8 to −4.1 | −4.1 to −1.4 | −1.4 to 1.4 | 1.4 to 4.1 | 4.1 to 6.8 | 6.8 to 9.5 |
| --- | --- | --- | --- | --- | --- | --- | --- |
| −2.33 | 0.009 | 0.088 | 0.139 | 0.038 | 0.006 | 0.008 | 0.005 |
| −2.13 | 0.000 | 0.009 | 0.015 | 0.005 | 0.010 | 0.032 | 0.021 |
| −1.93 | 0.000 | 0.008 | 0.030 | 0.015 | 0.031 | 0.086 | 0.054 |
| −1.73 | 0.016 | 0.045 | 0.079 | 0.048 | 0.041 | 0.033 | 0.011 |
| −1.53 | 0.085 | 0.135 | 0.055 | 0.069 | 0.113 | 0.050 | 0.010 |
| −1.33 | 0.013 | 0.030 | 0.030 | 0.012 | 0.015 | 0.026 | 0.016 |
| −1.13 | 0.000 | 0.006 | 0.024 | 0.013 | 0.018 | 0.072 | 0.048 |
| −0.93 | 0.000 | 0.014 | 0.053 | 0.028 | 0.001 | 0.004 | 0.003 |
| −0.73 | 0.000 | 0.001 | 0.002 | 0.001 | 0.000 | 0.000 | 0.000 |
| −0.53 | 0.000 | 0.000 | 0.000 | 0.000 | 0.000 | 0.000 | 0.000 |
| −0.33 | 0.000 | 0.000 | 0.000 | 0.000 | 0.000 | 0.003 | 0.002 |
| −0.13 | 0.000 | 0.001 | 0.005 | 0.003 | 0.006 | 0.043 | 0.029 |
| 0.07 | 0.000 | 0.004 | 0.034 | 0.019 | 0.001 | 0.010 | 0.007 |
| 0.27 | 0.000 | 0.001 | 0.005 | 0.003 | 0.000 | 0.000 | 0.000 |
| 0.47 | 0.019 | 0.013 | 0.003 | 0.034 | 0.029 | 0.004 | 0.000 |
| 0.67 | 0.162 | 0.116 | 0.019 | 0.094 | 0.078 | 0.011 | 0.001 |
| 0.87 | 0.029 | 0.021 | 0.004 | 0.006 | 0.006 | 0.024 | 0.021 |
| 1.07 | 0.000 | 0.002 | 0.024 | 0.018 | 0.002 | 0.024 | 0.021 |
| 1.27 | 0.000 | 0.001 | 0.010 | 0.008 | 0.000 | 0.000 | 0.000 |
| 1.47 | 0.000 | 0.000 | 0.000 | 0.000 | 0.000 | 0.000 | 0.000 |
| 1.67 | 0.000 | 0.000 | 0.000 | 0.000 | 0.000 | 0.000 | 0.000 |
| 1.87 | 0.004 | 0.013 | 0.012 | 0.012 | 0.038 | 0.051 | 0.025 |
| 2.07 | 0.045 | 0.147 | 0.130 | 0.071 | 0.149 | 0.121 | 0.041 |
| 2.27 | 0.015 | 0.050 | 0.061 | 0.028 | 0.021 | 0.010 | 0.001 |
| 2.47 | 0.003 | 0.007 | 0.043 | 0.105 | 0.039 | 0.006 | 0.003 |
| 2.67 | 0.045 | 0.081 | 0.131 | 0.276 | 0.142 | 0.067 | 0.053 |
| 2.87 | 0.084 | 0.150 | 0.162 | 0.287 | 0.155 | 0.086 | 0.150 |
| 3.07 | 0.014 | 0.040 | 0.123 | 0.187 | 0.156 | 0.162 | 0.593 |

## The hybrid's correction

A semilocal functional usually puts a crystal's filled levels too high and its gap too narrow. The effect of the hybrid HSE06 is found on a thin slab of 60 atoms cut on (0 1 −1) and relaxed in PET-MAD, and on the crystal. Each is run in both functionals at one geometry, cutoff (500 eV) and mesh, so that those errors cancel. The slab gives the move of the valence top against the vacuum, and the crystal the change of the gap.

The thin slab in r²SCAN+rVV10, with its cycles, its levels at the two edges and its planar average:

```
       N       E                     dE             d eps       ncg     rms          rms(c)
DAV:   1    -0.511013096331E+03   -0.51101E+03   -0.10547E+01  1485   0.186E+01    0.474E+00
DAV:   2    -0.510947972528E+03    0.65124E-01   -0.86021E-01  1425   0.432E+00    0.445E+00
DAV:   3    -0.510886970712E+03    0.61002E-01   -0.17934E-01  1575   0.215E+00    0.309E+00
DAV:   4    -0.510880134836E+03    0.68359E-02   -0.12452E-01  1530   0.163E+00    0.126E+00
DAV:   5    -0.510882106540E+03   -0.19717E-02   -0.20302E-02  1560   0.753E-01    0.267E-01
DAV:   6    -0.510881149689E+03    0.95685E-03   -0.28805E-03  1545   0.286E-01    0.196E-01
DAV:   7    -0.510880437577E+03    0.71211E-03   -0.83506E-04  1485   0.192E-01    0.110E-01
DAV:   8    -0.510880185303E+03    0.25227E-03   -0.44935E-04  1515   0.141E-01    0.505E-02
DAV:   9    -0.510879969464E+03    0.21584E-03   -0.27475E-04  1545   0.125E-01    0.340E-02
DAV:  10    -0.510879920479E+03    0.48984E-04   -0.17295E-04  1380   0.616E-02    0.316E-02
DAV:  11    -0.510879837935E+03    0.82544E-04   -0.67135E-05   915   0.793E-02    0.169E-02
DAV:  12    -0.510879831051E+03    0.68845E-05   -0.35058E-04  1425   0.153E-01    0.260E-02
DAV:  13    -0.510879903569E+03   -0.72518E-04   -0.22577E-04  1395   0.493E-02    0.185E-02
DAV:  14    -0.510879843610E+03    0.59960E-04   -0.22544E-05   810   0.634E-02    0.137E-02
DAV:  15    -0.510879769439E+03    0.74171E-04   -0.15803E-04  1290   0.918E-02    0.119E-02
DAV:  16    -0.510879860570E+03   -0.91131E-04   -0.59686E-05  1065   0.338E-02    0.110E-02
DAV:  17    -0.510879890361E+03   -0.29792E-04   -0.11357E-05   720   0.232E-02    0.704E-03
DAV:  18    -0.510879916456E+03   -0.26094E-04   -0.10204E-05   825   0.209E-02    0.536E-03
DAV:  19    -0.510879991153E+03   -0.74697E-04   -0.10926E-05   705   0.222E-02    0.465E-03
DAV:  20    -0.510880034754E+03   -0.43602E-04   -0.15744E-05   840   0.222E-02    0.337E-03
DAV:  21    -0.510880054131E+03   -0.19377E-04   -0.10555E-05   780   0.206E-02    0.414E-03
DAV:  22    -0.510880068638E+03   -0.14507E-04   -0.67640E-06   735   0.124E-02
   1 F= -.51088007E+03 E0= -.51088007E+03  d E =-.255760E-30

 k-point     2 :       0.5000    0.0000    0.0000
  band No.  band energies     occupation 
    177      -5.1071      2.00000
    178      -4.9975      2.00000
    179      -3.2958      2.00000
    180      -2.7610      0.00000
    181      -2.2656      0.00000
    182      -1.2594      0.00000

−11.23 2.040; −10.73 2.040; −10.23 2.040; −9.73 2.040; −9.23 2.040; −8.73 2.040; −8.23 2.040; −7.73 2.040; −7.23 2.040; −6.73 2.040; −6.23 2.037; −5.73 2.015; −5.23 1.863; −4.73 0.766; −4.23 −1.266; −3.73 −3.636; −3.23 −2.911; −2.73 −2.611; −2.23 −1.952; −1.73 −2.213; −1.23 −2.801; −0.73 −7.962; −0.23 −7.077; 0.27 −4.287; 0.77 −3.595; 1.27 −2.728; 1.77 −1.964; 2.27 −4.708; 2.77 −3.859; 3.27 −2.249; 3.77 0.364; 4.27 1.591; 4.77 1.199; 5.27 1.134; 5.77 1.078; 6.27 1.766; 6.77 1.948; 7.27 1.976; 7.77 1.980; 8.27 1.980; 8.77 1.980; 9.27 1.980; 9.77 1.980; 10.27 1.980; 10.77 1.980; 11.27 1.979
```

The crystal in r²SCAN+rVV10:

```
       N       E                     dE             d eps       ncg     rms          rms(c)
DAV:   1    -0.512718115737E+03   -0.51272E+03   -0.98282E+00  2775   0.185E+01    0.454E+00
DAV:   2    -0.512617280216E+03    0.10084E+00   -0.67729E-01  2805   0.508E+00    0.336E+00
DAV:   3    -0.512610346900E+03    0.69333E-02   -0.30510E-01  3045   0.306E+00    0.108E+00
DAV:   4    -0.512605679896E+03    0.46670E-02   -0.57834E-02  3045   0.173E+00    0.422E-01
DAV:   5    -0.512605536593E+03    0.14330E-03   -0.69697E-03  2985   0.340E-01    0.129E-01
DAV:   6    -0.512605354650E+03    0.18194E-03   -0.14110E-03  3165   0.301E-01    0.583E-02
DAV:   7    -0.512605572038E+03   -0.21739E-03   -0.34069E-04  2475   0.733E-02    0.452E-02
DAV:   8    -0.512605590534E+03   -0.18496E-04   -0.44874E-05  2025   0.611E-02    0.180E-02
DAV:   9    -0.512605589305E+03    0.12288E-05   -0.66387E-05  1875   0.431E-02
   1 F= -.51260559E+03 E0= -.51260559E+03  d E =-.207121E-23

 k-point     2 :       0.3333    0.0000    0.0000
  band No.  band energies     occupation 
    177      -1.0360      2.00000
    178      -0.7833      2.00000
    179       0.1178      2.00000
    180       1.3567      0.00000
    181       2.4592      0.00000
    182       2.8396      0.00000

 k-point     1 :       0.0000    0.0000    0.0000
  band No.  band energies     occupation 
    177      -1.7298      2.00000
    178      -0.7498      2.00000
    179      -0.7150      2.00000
    180       1.3555      0.00000
    181       2.7241      0.00000
    182       3.3084      0.00000
```

The thin slab in HSE06, with its cycles, its levels at the two edges and its planar average:

```
       N       E                     dE             d eps       ncg     rms          rms(c)
DAV:   1    -0.496527129022E+03   -0.49653E+03   -0.10724E+01  1485   0.210E+01    0.603E+00
DAV:   2    -0.496714869884E+03   -0.18774E+00   -0.17255E+00  1545   0.589E+00    0.565E+00
DAV:   3    -0.496649559497E+03    0.65310E-01   -0.85620E-02  1545   0.149E+00    0.454E+00
DAV:   4    -0.496590081664E+03    0.59478E-01   -0.39551E-01  1545   0.327E+00    0.939E-01
DAV:   5    -0.496587854759E+03    0.22269E-02   -0.54603E-02  1485   0.137E+00    0.408E-01
DAV:   6    -0.496586943136E+03    0.91162E-03   -0.31827E-02  1530   0.932E-01    0.287E-01
DAV:   7    -0.496587023147E+03   -0.80011E-04   -0.63186E-03  1545   0.611E-01    0.184E-01
DAV:   8    -0.496587466756E+03   -0.44361E-03   -0.26752E-03  1515   0.187E-01    0.206E-01
DAV:   9    -0.496586648627E+03    0.81813E-03   -0.21917E-03  1530   0.311E-01    0.506E-02
DAV:  10    -0.496586776823E+03   -0.12820E-03   -0.77102E-04  1545   0.901E-02    0.294E-02
DAV:  11    -0.496586802668E+03   -0.25846E-04   -0.50196E-05  1425   0.240E-02    0.264E-02
DAV:  12    -0.496586796997E+03    0.56711E-05   -0.55227E-05  1470   0.462E-02
   1 F= -.49658680E+03 E0= -.49658680E+03  d E =-.129006E-14

 k-point     2 :       0.5000    0.0000    0.0000
  band No.  band energies     occupation 
    177      -5.5824      2.00000
    178      -5.3788      2.00000
    179      -3.6316      2.00000
    180      -2.4802      0.00000
    181      -2.0295      0.00000
    182      -0.8706      0.00000

−11.23 2.053; −10.73 2.053; −10.23 2.053; −9.73 2.053; −9.23 2.053; −8.73 2.052; −8.23 2.052; −7.73 2.052; −7.23 2.051; −6.73 2.050; −6.23 2.046; −5.73 2.024; −5.23 1.870; −4.73 0.769; −4.23 −1.266; −3.73 −3.640; −3.23 −2.920; −2.73 −2.627; −2.23 −1.974; −1.73 −2.235; −1.23 −2.816; −0.73 −7.976; −0.23 −7.091; 0.27 −4.305; 0.77 −3.616; 1.27 −2.744; 1.77 −1.977; 2.27 −4.715; 2.77 −3.863; 3.27 −2.252; 3.77 0.362; 4.27 1.589; 4.77 1.199; 5.27 1.135; 5.77 1.080; 6.27 1.769; 6.77 1.951; 7.27 1.979; 7.77 1.983; 8.27 1.984; 8.77 1.984; 9.27 1.984; 9.77 1.984; 10.27 1.984; 10.77 1.984; 11.27 1.984
```

The crystal in HSE06:

```
       N       E                     dE             d eps       ncg     rms          rms(c)
DAV:   1    -0.496461530139E+03   -0.49646E+03   -0.95515E+00  2832   0.217E+01    0.578E+00
DAV:   2    -0.496644582212E+03   -0.18305E+00   -0.17175E+00  2988   0.633E+00    0.566E+00
DAV:   3    -0.496596493546E+03    0.48089E-01   -0.63190E-02  3144   0.126E+00    0.491E+00
DAV:   4    -0.496516534856E+03    0.79959E-01   -0.34582E-01  2928   0.360E+00    0.861E-01
DAV:   5    -0.496521308447E+03   -0.47736E-02   -0.63175E-02  2832   0.120E+00    0.513E-01
DAV:   6    -0.496518470295E+03    0.28382E-02   -0.36798E-02  2988   0.126E+00    0.285E-01
DAV:   7    -0.496518293729E+03    0.17657E-03   -0.71451E-03  3012   0.718E-01    0.157E-01
DAV:   8    -0.496518847364E+03   -0.55364E-03   -0.28717E-03  3060   0.201E-01    0.212E-01
DAV:   9    -0.496518013102E+03    0.83426E-03   -0.15946E-03  3012   0.321E-01    0.578E-02
DAV:  10    -0.496518128623E+03   -0.11552E-03   -0.11049E-03  3072   0.125E-01    0.375E-02
DAV:  11    -0.496518147141E+03   -0.18518E-04   -0.51449E-05  2640   0.261E-02    0.420E-02
DAV:  12    -0.496518131775E+03    0.15365E-04   -0.32898E-06  1248   0.175E-02    0.343E-02
DAV:  13    -0.496518117112E+03    0.14664E-04   -0.25241E-04  2952   0.110E-01    0.214E-02
DAV:  14    -0.496518123787E+03   -0.66757E-05   -0.51341E-05  2268   0.227E-02    0.248E-02
DAV:  15    -0.496518128626E+03   -0.48382E-05   -0.31411E-06  1248   0.109E-02
   1 F= -.49651813E+03 E0= -.49651813E+03  d E =-.913218E-14

 k-point     2 :       0.3333    0.0000    0.0000
  band No.  band energies     occupation 
    177      -1.4730      2.00000
    178      -1.1225      2.00000
    179      -0.1233      2.00000
    180       1.6847      0.00000
    181       2.6864      0.00000
    182       3.2797      0.00000

 k-point     1 :       0.0000    0.0000    0.0000
  band No.  band energies     occupation 
    177      -2.2977      2.00000
    178      -1.1554      2.00000
    179      -1.0652      2.00000
    180       1.6844      0.00000
    181       3.1750      0.00000
    182       3.9182      0.00000
```

| eV | r²SCAN+rVV10 | HSE06 |
| --- | --- | --- |
| Slab (2×1×1): vacuum level | 2.010 | 2.018 |
| Slab: highest filled level | −3.296 | −3.632 |
| Slab: their difference | 5.306 | 5.650 |
| Crystal (3×2×1): highest filled level | 0.118 | −0.123 |
| Crystal: lowest empty level | 1.355 | 1.684 |
| Crystal: gap on that mesh | 1.237 | 1.807 |

HSE06 changes the ionisation energy by 5.650 − 5.306 = +0.344 eV, and the gap by +0.570 eV, to 1.15. The electron affinity therefore changes by −0.226 eV. These changes are applied to every face, which assumes that the thin slab's levels respond as the crystal's do. As a test, the thin slab's own gap goes from 0.535 to 1.152 eV, a change that differs from the crystal's by 0.047 eV. That is taken as the error of the shift, though it tests the gap and not the valence top alone.

## The alignment

| Face | Ionisation energy, r²SCAN+rVV10 (eV) | Electron affinity (eV) | Ionisation energy, shifted by HSE06 (eV) | Electron affinity (eV) |
| --- | --- | --- | --- | --- |
| (0 1 −1) | 5.34 | 4.76 | 5.69 | 4.53 |

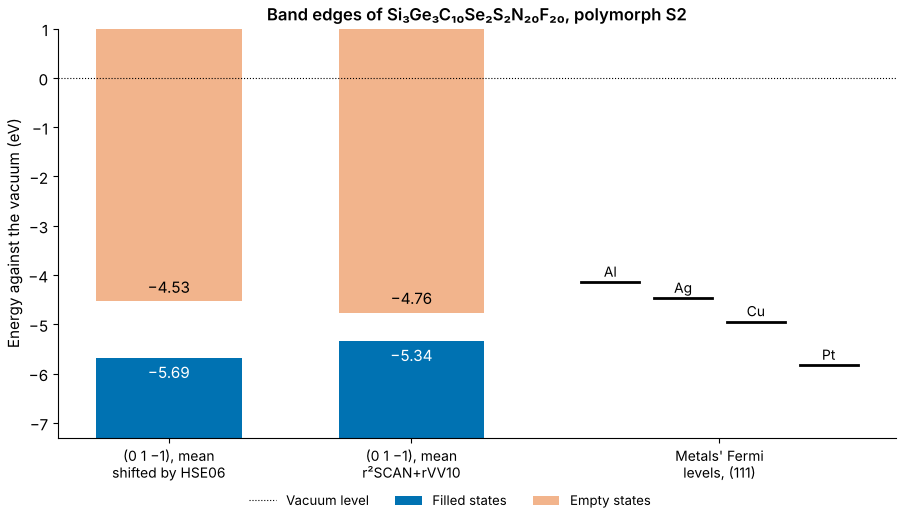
The band edges against the vacuum, face by face, beside the Fermi levels of metals as calculated in r²SCAN+rVV10. A mean is that of a slab's two unlike sides.

In r²SCAN+rVV10 the (0 1 −1) slab has no state as much as 0.15 eV inside the crystal's gap, on its k-mesh.

By the Schottky–Mott rule a metal of work function Φ has a barrier of Φ less the affinity for electrons, and of the ionisation energy less Φ for holes. A negative barrier means that carriers spill in. Real interfaces have states of their own, which draw the barriers toward a common value. The metals' work functions come from (111) slabs, calculated in r²SCAN+rVV10 by the same method. For each, the Fermi level and the planar average were:

```
Al, 9 layers, 20×20×1 mesh

 E-fermi :   4.0038     XC(G=0):  -7.6679     alpha+bet : -9.9940

−14.64 8.146; −13.14 8.146; −11.64 8.032; −10.14 3.371; −8.64 −3.695; −7.14 −11.490; −5.64 3.044; −4.14 −6.661; −2.64 −9.401; −1.14 3.188; 0.36 −9.142; 1.86 −6.858; 3.36 3.047; 4.86 −11.383; 6.36 −4.547; 7.86 2.814; 9.36 −13.411; 10.86 7.278; 12.36 8.130; 13.86 8.147; 15.36 8.145
```

So Al has 8.146 − (4.004) = 4.14 eV.

```
Ag, 9 layers, 20×20×1 mesh

 E-fermi :   3.0705     XC(G=0):  -8.9833     alpha+bet : -6.3007

−15.12 7.538; −13.62 7.537; −12.12 7.489; −10.62 5.384; −9.12 −10.134; −7.62 −4.396; −6.12 2.654; −4.62 −13.264; −3.12 0.235; −1.62 −0.237; −0.12 −13.071; 1.38 2.918; 2.88 −5.026; 4.38 −9.917; 5.88 3.656; 7.38 −9.875; 8.88 −4.741; 10.38 3.585; 11.88 7.450; 13.38 7.536; 14.88 7.538
```

So Ag has 7.538 − (3.070) = 4.47 eV.

```
Cu, 10 layers, 22×22×1 mesh

 E-fermi :   1.7365     XC(G=0):  -9.4817     alpha+bet : -7.3724

−14.81 6.679; −13.31 6.674; −11.81 6.627; −10.31 4.255; −8.81 −5.879; −7.31 −8.695; −5.81 −1.137; −4.31 0.255; −2.81 −7.567; −1.31 −7.301; 0.19 0.661; 1.69 −1.623; 3.19 −9.003; 4.69 −5.147; 6.19 1.355; 7.69 −3.765; 9.19 −9.046; 10.69 5.743; 12.19 6.656; 13.69 6.675; 15.19 6.680
```

So Cu has 6.679 − (1.736) = 4.94 eV.

```
Pt, 9 layers, 20×20×1 mesh

 E-fermi :   4.3449     XC(G=0): -10.1580     alpha+bet : -9.2344

−14.69 10.172; −13.19 10.170; −11.69 10.127; −10.19 6.765; −8.69 −10.223; −7.19 −10.721; −5.69 3.965; −4.19 −12.144; −2.69 −10.215; −1.19 3.995; 0.31 −12.902; 1.81 −9.117; 3.31 3.831; 4.81 −13.684; 6.31 −8.427; 7.81 4.113; 9.31 −14.334; 10.81 9.616; 12.31 10.164; 13.81 10.171; 15.31 10.172
```

So Pt has 10.172 − (4.345) = 5.83 eV.

The barriers are those on (0 1 −1), as the mean of its two sides, in the HSE06-shifted levels, whose ionisation energy is 5.69 eV and affinity 4.53 eV.

| Metal | Φ on (111) (eV) | Barrier for electrons (eV) | Barrier for holes (eV) |
| --- | --- | --- | --- |
| Al | 4.14 | −0.39 | 1.55 |
| Ag | 4.47 | −0.07 | 1.22 |
| Cu | 4.94 | 0.41 | 0.74 |
| Pt | 5.83 | 1.29 | −0.14 |

## Wall times

VASP, r²SCAN+rVV10: the crystal of 60 atoms on a 4×3×2 mesh took 18 minutes on a machine with 16 CPU cores. VASP, HSE06 and r²SCAN+rVV10 together: the crystal of 60 atoms on a 3×2×1 mesh took 33 minutes on a machine with 60 CPU cores. VASP, HSE06 and r²SCAN+rVV10 together: the thin slab of 60 atoms on a 2×1×1 mesh took 42 minutes on half of a machine with 60 CPU cores.

## Result

On (0 1 −1), the lowest of the faces that give band edges in DFT, the ionisation energy is 5.69 ± 0.15 eV and the electron affinity 4.53 ± 0.15 eV in the HSE06-shifted levels, with a gap of 1.15 eV. These are the means of its two unlike sides. The error in eV is 0.041 for the inner cores' scatter, 0.136 for the field inside, 0.001 for the last step of the relaxation, 0.014 for the mesh and 0.047 for the hybrid's shift, which combine as √(0.041² + 0.136² + 0.001² + 0.014² + 0.047²) = 0.150, and leaves out the functional's own. In r²SCAN+rVV10 they are 5.34 and 4.76 eV, which shows how much the functional matters.

By the Schottky–Mott rule, which ignores the interface's own states, the barrier for electrons from Al is none, and that for holes from Pt is none. Water's redox levels weren't simulated, so nothing is claimed about splitting it.

## Limits

The faces are clean and in vacuum. Water, adsorbates or another termination add dipoles, which would move these levels. Spin–orbit coupling is left out, and would move an edge that lies on a heavy element.
